# Raman spectra of a single crystal: K2AgPb3AuO6, polymorph F3

The nominal charges in K2AgPb3AuO6 are K +1, Ag +1, Pb +2, Au +3 and O -2.

## Ordering F3-20 (P1)

It stands for 52% of the polymorph at 300 K. Its modes are its own, so what follows isn't averaged with other orderings.

The modes are from r²SCAN+rVV10, and the response to a field from r²SCAN, in our DFT code.

A single crystal shows a mode's Raman tensor entry by entry. With the laser polarised along i and the analyser along j, a line's area goes as the square of the entry ij, summed over a degenerate mode's partners, times (ν₀ − ν)⁴ (n + 1)/ν, as in a powder. The tensors are those calculated for the Raman spectrum, in the Cartesian axes of the relaxed cell, and are printed in its log.

The largest area is that of the mode at 123 cm⁻¹ (A) in the geometry xx, where the squared entry is 13.0732 Å⁴/amu. With that as 100, at 532 nm and 300 K, the areas are:

| cm⁻¹ | Symmetry | xx | yy | zz | yz | xz | xy |
| --- | --- | --- | --- | --- | --- | --- | --- |
| 21.7 | A | 0.2 | 0.2 | 0.4 | 0.0 | 0.0 | 0.0 |
| 21.8 | A | 1.0 | 0.4 | 0.2 | 0.1 | 0.3 | 0.1 |
| 24.9 | A | 0.0 | 0.0 | 0.7 | 0.0 | 0.2 | 0.0 |
| 25.4 | A | 0.4 | 0.0 | 0.1 | 0.2 | 0.2 | 0.2 |
| 28.4 | A | 0.2 | 0.0 | 0.3 | 0.0 | 0.0 | 0.0 |
| 31.9 | A | 0.0 | 0.0 | 0.0 | 0.0 | 0.0 | 0.0 |
| 36.5 | A | 0.4 | 0.0 | 0.0 | 0.0 | 0.0 | 0.0 |
| 38.9 | A | 0.4 | 0.1 | 0.5 | 0.2 | 0.0 | 0.1 |
| 39.3 | A | 1.4 | 0.3 | 0.1 | 0.1 | 0.1 | 0.2 |
| 39.4 | A | 0.0 | 0.0 | 0.1 | 0.0 | 0.0 | 0.0 |
| 40.9 | A | 0.6 | 0.2 | 0.4 | 0.2 | 0.2 | 0.1 |
| 42.6 | A | 0.0 | 0.0 | 0.0 | 0.3 | 0.0 | 0.0 |
| 42.7 | A | 0.4 | 0.5 | 1.1 | 0.1 | 0.0 | 0.0 |
| 44.5 | A | 0.4 | 0.1 | 0.2 | 0.0 | 0.1 | 0.1 |
| 45.1 | A | 5.3 | 0.0 | 0.0 | 0.4 | 0.3 | 0.0 |
| 53.8 | A | 0.0 | 0.0 | 0.1 | 0.0 | 0.0 | 0.0 |
| 56.5 | A | 0.2 | 0.0 | 0.1 | 0.0 | 0.0 | 0.0 |
| 58.2 | A | 0.2 | 0.2 | 0.8 | 0.1 | 0.1 | 0.1 |
| 59.5 | A | 0.0 | 3.5 | 3.7 | 1.6 | 0.6 | 1.2 |
| 59.9 | A | 0.0 | 42.3 | 41.8 | 19.7 | 4.0 | 14.9 |
| 62.5 | A | 0.0 | 0.2 | 0.0 | 0.1 | 0.5 | 0.0 |
| 64.4 | A | 0.0 | 0.2 | 0.1 | 0.1 | 0.2 | 0.1 |
| 65.1 | A | 0.2 | 0.0 | 0.0 | 0.0 | 0.0 | 0.0 |
| 66.7 | A | 0.3 | 0.0 | 0.1 | 0.0 | 0.1 | 0.0 |
| 68.9 | A | 0.0 | 0.0 | 0.2 | 0.0 | 0.4 | 0.1 |
| 69.3 | A | 0.0 | 0.4 | 0.3 | 0.3 | 0.2 | 0.9 |
| 70.4 | A | 0.0 | 0.0 | 0.1 | 0.0 | 0.0 | 0.3 |
| 70.9 | A | 0.1 | 2.1 | 2.1 | 0.9 | 2.3 | 3.3 |
| 71.4 | A | 0.1 | 0.7 | 0.2 | 0.2 | 1.5 | 0.3 |
| 72.0 | A | 0.2 | 12.3 | 13.0 | 5.9 | 4.2 | 32.7 |
| 73.0 | A | 0.2 | 8.1 | 8.0 | 3.2 | 8.5 | 17.1 |
| 74.4 | A | 0.1 | 0.2 | 0.6 | 0.1 | 0.5 | 1.0 |
| 76.2 | A | 0.0 | 0.1 | 0.0 | 0.0 | 0.0 | 0.3 |
| 77.1 | A | 0.2 | 0.3 | 0.0 | 0.1 | 0.1 | 0.7 |
| 79.3 | A | 0.1 | 0.2 | 0.1 | 0.3 | 0.1 | 0.6 |
| 79.6 | A | 0.2 | 0.2 | 0.0 | 0.1 | 0.0 | 0.2 |
| 80.9 | A | 0.1 | 0.0 | 0.5 | 0.1 | 0.4 | 0.6 |
| 81.9 | A | 0.0 | 0.0 | 0.0 | 0.0 | 0.0 | 0.0 |
| 84.3 | A | 0.0 | 0.0 | 0.1 | 0.1 | 0.1 | 0.2 |
| 84.8 | A | 0.1 | 0.2 | 0.1 | 0.2 | 0.0 | 0.4 |
| 85.0 | A | 0.0 | 0.0 | 0.0 | 0.0 | 0.0 | 0.0 |
| 85.6 | A | 0.0 | 0.0 | 0.0 | 0.0 | 0.0 | 0.0 |
| 87.1 | A | 0.6 | 0.1 | 0.1 | 0.1 | 0.2 | 0.0 |
| 87.8 | A | 0.0 | 0.0 | 0.2 | 0.0 | 0.0 | 0.0 |
| 95.0 | A | 0.0 | 0.0 | 0.0 | 0.0 | 0.0 | 0.0 |
| 97.4 | A | 0.0 | 0.0 | 0.0 | 0.0 | 0.0 | 0.0 |
| 97.9 | A | 0.0 | 0.0 | 0.0 | 0.0 | 0.0 | 0.0 |
| 98.8 | A | 0.0 | 0.0 | 0.0 | 0.0 | 0.0 | 0.0 |
| 103.0 | A | 0.1 | 0.0 | 0.0 | 0.0 | 0.0 | 0.0 |
| 105.5 | A | 0.0 | 0.0 | 0.0 | 0.0 | 0.0 | 0.0 |
| 109.6 | A | 0.3 | 0.6 | 0.2 | 0.2 | 0.1 | 0.0 |
| 109.8 | A | 0.0 | 0.1 | 0.1 | 0.1 | 0.0 | 0.0 |
| 110.8 | A | 0.0 | 0.0 | 0.0 | 0.0 | 0.0 | 0.0 |
| 116.4 | A | 0.1 | 0.1 | 0.0 | 0.0 | 0.0 | 0.0 |
| 118.8 | A | 0.5 | 1.3 | 0.0 | 0.0 | 0.0 | 0.1 |
| 119.3 | A | 0.3 | 0.5 | 0.1 | 0.0 | 0.0 | 0.0 |
| 123.0 | A | 100.0 | 46.3 | 31.8 | 0.9 | 2.8 | 0.7 |
| 123.4 | A | 55.5 | 29.0 | 18.0 | 0.5 | 1.4 | 0.5 |
| 124.0 | A | 16.3 | 7.9 | 6.1 | 0.3 | 0.4 | 0.1 |
| 127.2 | A | 0.0 | 0.0 | 0.0 | 0.0 | 0.0 | 0.0 |
| 130.8 | A | 0.3 | 0.2 | 0.1 | 0.0 | 0.0 | 0.0 |
| 141.0 | A | 0.0 | 0.0 | 0.0 | 0.0 | 0.0 | 0.0 |
| 141.7 | A | 0.0 | 0.0 | 0.0 | 0.0 | 0.0 | 0.0 |
| 143.3 | A | 0.3 | 0.2 | 0.2 | 0.0 | 0.0 | 0.0 |
| 143.8 | A | 0.0 | 0.0 | 0.0 | 0.0 | 0.0 | 0.0 |
| 148.5 | A | 0.0 | 0.0 | 0.0 | 0.0 | 0.0 | 0.0 |
| 153.0 | A | 0.0 | 0.0 | 0.0 | 0.0 | 0.0 | 0.0 |
| 153.9 | A | 0.0 | 0.0 | 0.0 | 0.0 | 0.0 | 0.0 |
| 156.0 | A | 0.1 | 0.0 | 0.0 | 0.0 | 0.0 | 0.0 |
| 157.4 | A | 0.0 | 0.0 | 0.0 | 0.0 | 0.0 | 0.0 |
| 159.2 | A | 0.0 | 0.0 | 0.0 | 0.0 | 0.0 | 0.0 |
| 160.6 | A | 0.0 | 0.0 | 0.0 | 0.0 | 0.0 | 0.0 |
| 161.8 | A | 0.0 | 0.0 | 0.0 | 0.0 | 0.0 | 0.0 |
| 175.3 | A | 0.1 | 3.3 | 2.8 | 1.3 | 0.4 | 1.1 |
| 181.9 | A | 1.9 | 0.0 | 0.5 | 0.2 | 0.0 | 0.1 |
| 185.1 | A | 0.9 | 0.4 | 0.0 | 0.0 | 0.1 | 0.0 |
| 203.5 | A | 0.4 | 0.1 | 0.1 | 0.0 | 0.0 | 0.0 |
| 206.3 | A | 0.0 | 0.0 | 0.0 | 0.0 | 0.0 | 0.0 |
| 212.3 | A | 0.0 | 0.0 | 0.0 | 0.0 | 0.0 | 0.0 |
| 213.5 | A | 0.0 | 0.0 | 0.0 | 0.0 | 0.0 | 0.0 |
| 215.4 | A | 0.0 | 0.0 | 0.0 | 0.0 | 0.0 | 0.0 |
| 226.0 | A | 0.0 | 0.0 | 0.0 | 0.0 | 0.0 | 0.0 |
| 226.6 | A | 0.0 | 0.0 | 0.0 | 0.0 | 0.0 | 0.0 |
| 226.8 | A | 0.0 | 0.0 | 0.0 | 0.0 | 0.0 | 0.0 |
| 227.5 | A | 0.0 | 0.0 | 0.0 | 0.0 | 0.0 | 0.0 |
| 240.0 | A | 0.0 | 0.0 | 0.0 | 0.0 | 0.0 | 0.0 |
| 261.2 | A | 0.0 | 0.0 | 0.0 | 0.0 | 0.0 | 0.0 |
| 266.4 | A | 0.0 | 0.0 | 0.0 | 0.0 | 0.0 | 0.0 |
| 268.7 | A | 0.0 | 0.0 | 0.0 | 0.0 | 0.0 | 0.0 |
| 278.1 | A | 0.1 | 0.0 | 0.2 | 0.0 | 0.0 | 0.1 |
| 284.8 | A | 0.1 | 0.2 | 0.0 | 0.0 | 0.0 | 0.1 |
| 286.7 | A | 0.0 | 0.0 | 0.1 | 0.0 | 0.0 | 0.0 |
| 288.5 | A | 0.2 | 1.6 | 0.2 | 0.1 | 0.3 | 2.0 |
| 291.2 | A | 0.0 | 0.1 | 0.1 | 0.0 | 0.1 | 0.2 |
| 292.0 | A | 4.3 | 12.4 | 15.2 | 0.0 | 1.1 | 0.0 |
| 295.2 | A | 0.1 | 0.1 | 0.6 | 0.0 | 0.1 | 0.1 |
| 296.9 | A | 0.8 | 2.9 | 2.2 | 0.0 | 0.2 | 0.2 |
| 300.7 | A | 1.4 | 2.2 | 2.4 | 0.0 | 0.2 | 0.1 |
| 305.5 | A | 0.2 | 0.1 | 0.2 | 0.0 | 0.0 | 0.1 |
| 308.1 | A | 1.0 | 0.6 | 1.0 | 0.0 | 0.0 | 0.1 |
| 312.7 | A | 0.0 | 0.0 | 0.0 | 0.0 | 0.0 | 0.0 |
| 318.5 | A | 0.3 | 0.9 | 0.7 | 0.2 | 0.1 | 0.6 |
| 319.9 | A | 0.8 | 0.1 | 0.0 | 0.0 | 0.0 | 0.0 |
| 321.1 | A | 0.2 | 2.3 | 2.8 | 1.3 | 0.4 | 1.4 |
| 324.6 | A | 0.2 | 0.1 | 0.0 | 0.0 | 0.0 | 0.0 |
| 340.9 | A | 0.1 | 0.0 | 0.0 | 0.0 | 0.0 | 0.0 |
| 343.9 | A | 1.6 | 0.1 | 0.0 | 0.0 | 0.3 | 0.1 |
| 344.3 | A | 3.3 | 0.0 | 0.3 | 0.0 | 0.6 | 0.0 |
| 345.6 | A | 24.5 | 0.2 | 0.1 | 0.5 | 2.5 | 1.0 |
| 352.2 | A | 0.0 | 0.0 | 0.0 | 0.0 | 0.0 | 0.0 |
| 356.1 | A | 0.0 | 0.0 | 0.0 | 0.0 | 0.0 | 0.0 |
| 356.5 | A | 0.0 | 0.1 | 0.0 | 0.0 | 0.0 | 0.0 |
| 357.1 | A | 0.1 | 0.1 | 0.0 | 0.0 | 0.0 | 0.0 |
| 357.7 | A | 0.0 | 0.1 | 0.0 | 0.0 | 0.0 | 0.0 |
| 366.6 | A | 0.0 | 0.0 | 0.0 | 0.0 | 0.0 | 0.0 |
| 370.3 | A | 0.0 | 0.3 | 0.0 | 0.0 | 0.0 | 0.0 |
| 373.1 | A | 0.0 | 0.1 | 0.1 | 0.0 | 0.0 | 0.0 |
| 375.7 | A | 0.0 | 0.1 | 0.0 | 0.0 | 0.0 | 0.0 |
| 379.8 | A | 0.0 | 0.0 | 0.0 | 0.0 | 0.0 | 0.0 |
| 383.4 | A | 0.6 | 1.3 | 0.3 | 0.0 | 0.0 | 0.0 |
| 384.7 | A | 0.0 | 0.1 | 0.0 | 0.0 | 0.0 | 0.0 |
| 393.6 | A | 0.1 | 0.6 | 0.4 | 0.1 | 0.0 | 0.0 |
| 397.2 | A | 0.4 | 2.7 | 0.1 | 0.0 | 0.0 | 0.0 |
| 398.5 | A | 5.5 | 18.8 | 10.9 | 1.4 | 0.1 | 0.0 |
| 401.3 | A | 1.7 | 6.2 | 2.9 | 0.3 | 0.0 | 0.0 |
| 402.2 | A | 22.9 | 66.5 | 32.9 | 2.2 | 0.4 | 0.1 |
| 407.3 | A | 0.7 | 1.0 | 1.4 | 0.2 | 0.0 | 0.0 |
| 412.2 | A | 0.0 | 0.0 | 0.0 | 0.0 | 0.0 | 0.0 |
| 414.4 | A | 0.3 | 0.1 | 0.5 | 0.1 | 0.0 | 0.0 |
| 419.3 | A | 0.0 | 0.3 | 0.3 | 0.1 | 0.0 | 0.0 |
| 420.5 | A | 0.0 | 0.7 | 0.8 | 0.3 | 0.0 | 0.0 |
| 421.3 | A | 0.0 | 0.3 | 0.3 | 0.1 | 0.0 | 0.0 |
| 422.7 | A | 0.0 | 0.0 | 0.1 | 0.0 | 0.0 | 0.0 |
| 449.4 | A | 0.5 | 0.0 | 0.0 | 0.1 | 0.0 | 0.0 |
| 451.8 | A | 1.0 | 0.0 | 1.6 | 1.8 | 0.0 | 0.0 |
| 452.7 | A | 0.1 | 10.1 | 0.3 | 0.4 | 0.1 | 0.0 |
| 455.9 | A | 2.4 | 26.9 | 3.2 | 3.9 | 0.5 | 0.1 |
| 463.0 | A | 0.0 | 0.0 | 1.6 | 0.7 | 0.1 | 0.0 |
| 468.5 | A | 2.3 | 24.4 | 3.5 | 0.2 | 0.2 | 0.4 |
| 478.7 | A | 3.2 | 10.8 | 13.6 | 2.4 | 0.6 | 0.0 |
| 497.6 | A | 4.4 | 13.5 | 8.7 | 0.8 | 0.5 | 0.1 |
| 507.0 | A | 0.0 | 0.0 | 0.0 | 0.0 | 0.0 | 0.0 |
| 516.0 | A | 0.0 | 0.0 | 0.3 | 0.1 | 0.0 | 0.0 |
| 524.3 | A | 0.1 | 0.1 | 0.4 | 0.1 | 0.0 | 0.0 |
| 540.3 | A | 0.1 | 0.2 | 2.6 | 0.9 | 0.0 | 0.0 |
| 550.1 | A | 1.5 | 3.5 | 1.2 | 0.1 | 0.0 | 0.0 |
| 571.7 | A | 1.0 | 7.6 | 0.5 | 0.1 | 0.0 | 0.0 |
| 572.9 | A | 0.0 | 0.1 | 0.0 | 0.0 | 0.0 | 0.0 |
| 575.4 | A | 0.0 | 0.3 | 0.3 | 0.1 | 0.0 | 0.0 |
| 578.2 | A | 1.3 | 2.9 | 6.1 | 2.3 | 0.0 | 0.1 |
| 579.6 | A | 1.5 | 4.7 | 6.0 | 1.9 | 0.0 | 0.0 |
| 584.0 | A | 1.2 | 14.2 | 3.2 | 1.3 | 0.0 | 0.0 |
| 584.7 | A | 2.5 | 29.0 | 2.1 | 0.5 | 0.0 | 0.1 |

The polar modes' values are for transverse waves, and a geometry that makes a longitudinal or an oblique wave would shift them.

The Raman tensors are static ones, which hold for a laser well below the crystal's electronic transitions. On its k-mesh, r²SCAN+rVV10 gives a gap of 1.73 eV and a smallest direct gap of 1.84 eV. The r²SCAN run for the field gives a gap of 1.77 eV on its own mesh. The laser's 2.33 eV is above every gap calculated here, so the crystal is likely to absorb the light and scatter it resonantly.

These gaps are only a guide to where absorption starts, since semilocal functionals tend to make gaps too small, a k-mesh can miss the band edges, and excitons are left out. The modes' frequencies and symmetries don't depend on the laser, but the strengths are those of scattering far from resonance, and a spectrum measured with this laser may have different ones.

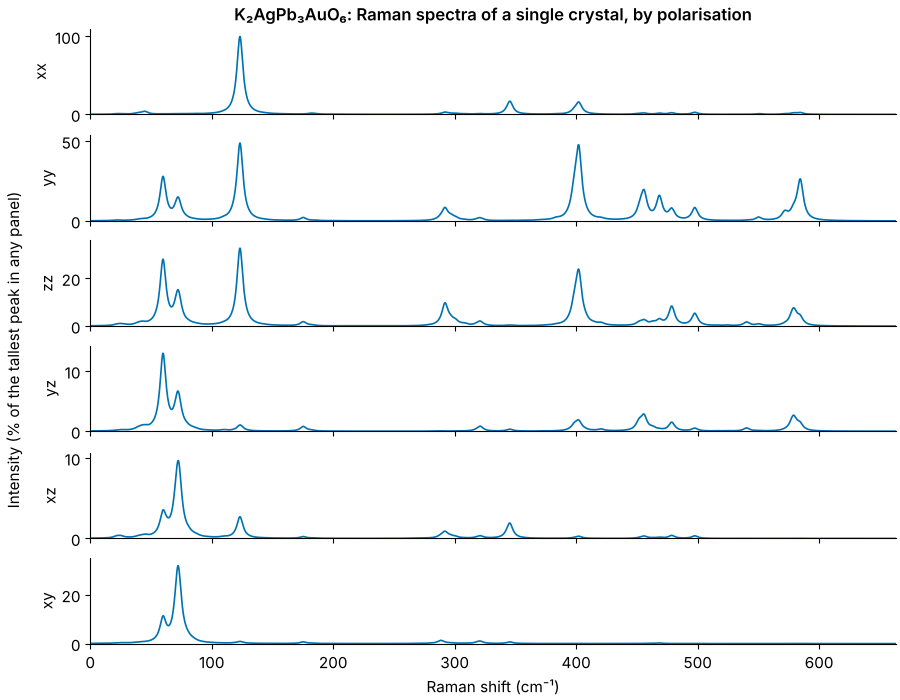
The Raman spectra of a single crystal of ordering F3-20 (P1) at 532 nm and 300 K, with resonance left out. Each panel's two letters are the Cartesian axes along which the incoming and the scattered light are polarised, and each has its own scale. Lines are drawn 6 cm⁻¹ wide.

## Ordering F3-1 (P-1)

It stands for 33% of the polymorph at 300 K. Its modes are its own, so what follows isn't averaged with other orderings.

The modes are from r²SCAN+rVV10, and the response to a field from r²SCAN, in our DFT code.

A single crystal shows a mode's Raman tensor entry by entry. With the laser polarised along i and the analyser along j, a line's area goes as the square of the entry ij, summed over a degenerate mode's partners, times (ν₀ − ν)⁴ (n + 1)/ν, as in a powder. The tensors are those calculated for the Raman spectrum, in the Cartesian axes of the relaxed cell, and are printed in its log.

The largest area is that of the mode at 123 cm⁻¹ (Ag) in the geometry xx, where the squared entry is 5.6828 Å⁴/amu. With that as 100, at 532 nm and 300 K, the areas are:

| cm⁻¹ | Symmetry | xx | yy | zz | yz | xz | xy |
| --- | --- | --- | --- | --- | --- | --- | --- |
| 59.8 | Ag | 2.7 | 0.0 | 0.5 | 39.1 | 12.0 | 0.9 |
| 72.8 | Ag | 1.8 | 0.2 | 0.1 | 20.7 | 43.0 | 2.6 |
| 123.1 | Ag | 100.0 | 26.8 | 57.9 | 0.3 | 0.1 | 3.4 |
| 176.3 | Ag | 3.2 | 0.1 | 0.9 | 2.9 | 0.8 | 0.1 |
| 286.5 | Ag | 1.2 | 3.7 | 2.9 | 0.1 | 1.6 | 0.1 |
| 296.8 | Ag | 3.1 | 9.3 | 8.1 | 0.0 | 0.4 | 1.0 |
| 320.3 | Ag | 1.8 | 0.0 | 0.1 | 2.8 | 1.3 | 0.0 |
| 345.4 | Ag | 16.9 | 0.4 | 0.5 | 0.1 | 0.2 | 2.4 |
| 400.8 | Ag | 17.8 | 20.2 | 66.0 | 0.9 | 0.1 | 0.3 |
| 454.6 | Ag | 2.7 | 0.2 | 21.3 | 1.8 | 0.0 | 0.3 |
| 475.5 | Ag | 6.5 | 10.7 | 46.8 | 1.7 | 0.2 | 1.2 |
| 582.1 | Ag | 5.1 | 5.9 | 43.0 | 4.0 | 0.2 | 0.0 |

The Raman tensors are static ones, which hold for a laser well below the crystal's electronic transitions. On its k-mesh, r²SCAN+rVV10 gives a gap of 1.83 eV and a smallest direct gap of 1.97 eV. The r²SCAN run for the field gives a gap of 1.76 eV on its own mesh. HSE06 gives 2.75 eV, on the mesh of its run in a field. The laser's 2.33 eV lies within the range of these gaps, so the light may be absorbed, and the scattering may be resonant or nearly so.

These gaps are only a guide to where absorption starts, since semilocal functionals tend to make gaps too small, a k-mesh can miss the band edges, and excitons are left out. The modes' frequencies and symmetries don't depend on the laser, but the strengths are those of scattering far from resonance, and a spectrum measured with this laser may have different ones.

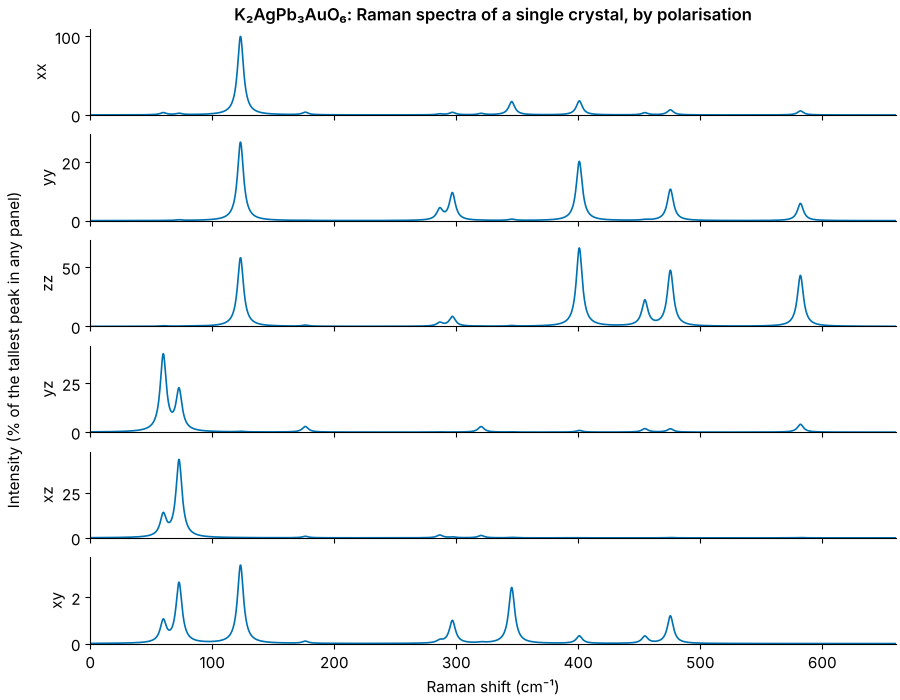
The Raman spectra of a single crystal of ordering F3-1 (P-1) at 532 nm and 300 K, with resonance left out. Each panel's two letters are the Cartesian axes along which the incoming and the scattered light are polarised, and each has its own scale. Lines are drawn 6 cm⁻¹ wide.

## Ordering F3-38 (P1)

It stands for 15% of the polymorph at 300 K. Its modes are its own, so what follows isn't averaged with other orderings.

The modes are from r²SCAN+rVV10, and the response to a field from r²SCAN, in our DFT code. The log of the vibrations tells of the occupations.

A single crystal shows a mode's Raman tensor entry by entry. With the laser polarised along i and the analyser along j, a line's area goes as the square of the entry ij, summed over a degenerate mode's partners, times (ν₀ − ν)⁴ (n + 1)/ν, as in a powder. The tensors are those calculated for the Raman spectrum, in the Cartesian axes of the relaxed cell, and are printed in its log.

The largest area is that of the mode at 123 cm⁻¹ (A) in the geometry xx, where the squared entry is 22.0334 Å⁴/amu. With that as 100, at 532 nm and 300 K, the areas are:

| cm⁻¹ | Symmetry | xx | yy | zz | yz | xz | xy |
| --- | --- | --- | --- | --- | --- | --- | --- |
| 21.2 | A | 0.1 | 0.0 | 0.8 | 0.0 | 0.0 | 0.1 |
| 22.3 | A | 0.0 | 0.0 | 0.0 | 0.0 | 0.0 | 0.0 |
| 25.3 | A | 0.3 | 0.0 | 0.0 | 0.0 | 0.0 | 0.1 |
| 25.3 | A | 0.0 | 0.0 | 0.0 | 0.0 | 0.0 | 0.0 |
| 28.4 | A | 0.0 | 0.0 | 0.0 | 0.0 | 0.0 | 0.0 |
| 31.9 | A | 0.1 | 0.5 | 0.0 | 0.0 | 0.3 | 0.0 |
| 37.4 | A | 0.0 | 0.0 | 0.0 | 0.0 | 0.0 | 0.0 |
| 39.1 | A | 0.9 | 0.2 | 0.0 | 0.1 | 0.0 | 0.1 |
| 39.4 | A | 0.0 | 0.0 | 0.0 | 0.0 | 0.0 | 0.0 |
| 39.4 | A | 0.0 | 0.4 | 1.2 | 0.0 | 0.3 | 0.0 |
| 41.2 | A | 0.0 | 0.0 | 0.0 | 0.0 | 0.0 | 0.0 |
| 41.9 | A | 0.5 | 0.2 | 0.6 | 0.0 | 0.0 | 0.0 |
| 43.3 | A | 0.0 | 0.0 | 0.0 | 0.0 | 0.0 | 0.0 |
| 44.6 | A | 0.8 | 0.0 | 0.2 | 0.0 | 0.2 | 0.1 |
| 45.3 | A | 0.0 | 0.0 | 0.0 | 0.0 | 0.0 | 0.0 |
| 54.0 | A | 0.0 | 0.0 | 0.0 | 0.0 | 0.0 | 0.0 |
| 57.0 | A | 0.1 | 0.0 | 0.1 | 0.0 | 0.0 | 0.0 |
| 59.6 | A | 1.0 | 1.6 | 2.0 | 2.4 | 0.2 | 0.3 |
| 59.7 | A | 0.1 | 0.3 | 0.3 | 0.3 | 0.0 | 0.1 |
| 59.9 | A | 0.0 | 24.8 | 25.0 | 10.2 | 2.7 | 9.0 |
| 63.4 | A | 0.4 | 0.1 | 0.0 | 0.2 | 0.3 | 0.0 |
| 63.7 | A | 0.0 | 0.0 | 0.0 | 0.0 | 0.0 | 0.0 |
| 65.3 | A | 0.0 | 0.0 | 0.0 | 0.0 | 0.0 | 0.0 |
| 67.6 | A | 0.0 | 0.4 | 0.1 | 0.4 | 0.2 | 0.3 |
| 67.7 | A | 0.0 | 0.3 | 0.1 | 0.3 | 0.1 | 0.2 |
| 69.0 | A | 0.4 | 0.0 | 0.7 | 0.0 | 0.1 | 0.2 |
| 70.6 | A | 0.0 | 0.0 | 0.0 | 0.0 | 0.0 | 0.0 |
| 71.2 | A | 0.0 | 0.0 | 0.0 | 0.0 | 0.0 | 0.0 |
| 71.5 | A | 0.1 | 0.5 | 0.4 | 0.3 | 0.1 | 2.2 |
| 72.0 | A | 0.0 | 14.4 | 13.9 | 6.4 | 8.9 | 31.0 |
| 72.6 | A | 0.0 | 0.0 | 0.0 | 0.0 | 0.0 | 0.0 |
| 73.7 | A | 0.0 | 0.0 | 0.0 | 0.0 | 0.0 | 0.0 |
| 76.5 | A | 0.0 | 0.0 | 0.0 | 0.0 | 0.0 | 0.0 |
| 77.0 | A | 0.7 | 0.0 | 0.3 | 0.0 | 0.8 | 0.1 |
| 79.5 | A | 0.0 | 0.3 | 0.2 | 0.2 | 0.3 | 1.1 |
| 80.1 | A | 0.0 | 0.0 | 0.0 | 0.0 | 0.0 | 0.0 |
| 81.4 | A | 0.0 | 0.0 | 0.0 | 0.0 | 0.0 | 0.0 |
| 81.4 | A | 0.0 | 0.0 | 0.0 | 0.0 | 0.0 | 0.0 |
| 83.9 | A | 0.1 | 0.1 | 0.0 | 0.0 | 0.0 | 0.1 |
| 84.1 | A | 0.0 | 0.0 | 0.0 | 0.0 | 0.0 | 0.0 |
| 85.6 | A | 0.0 | 0.0 | 0.0 | 0.0 | 0.0 | 0.0 |
| 85.8 | A | 0.0 | 0.0 | 0.0 | 0.0 | 0.0 | 0.0 |
| 86.0 | A | 0.0 | 0.0 | 0.1 | 0.0 | 0.0 | 0.0 |
| 89.1 | A | 0.0 | 0.0 | 0.0 | 0.0 | 0.0 | 0.0 |
| 94.8 | A | 0.0 | 0.0 | 0.0 | 0.0 | 0.0 | 0.0 |
| 97.5 | A | 0.0 | 0.0 | 0.0 | 0.0 | 0.0 | 0.0 |
| 97.6 | A | 0.0 | 0.0 | 0.0 | 0.0 | 0.0 | 0.0 |
| 98.6 | A | 0.0 | 0.0 | 0.0 | 0.0 | 0.0 | 0.0 |
| 102.8 | A | 0.0 | 0.0 | 0.0 | 0.0 | 0.0 | 0.0 |
| 105.3 | A | 0.5 | 0.0 | 0.1 | 0.0 | 0.0 | 0.1 |
| 109.6 | A | 0.1 | 0.1 | 0.0 | 0.0 | 0.0 | 0.0 |
| 110.0 | A | 0.0 | 0.0 | 0.0 | 0.0 | 0.0 | 0.0 |
| 111.4 | A | 0.0 | 0.0 | 0.0 | 0.0 | 0.0 | 0.0 |
| 116.4 | A | 0.0 | 0.0 | 0.0 | 0.0 | 0.0 | 0.0 |
| 118.7 | A | 0.6 | 0.3 | 0.2 | 0.0 | 0.0 | 0.0 |
| 119.7 | A | 0.0 | 0.0 | 0.0 | 0.0 | 0.0 | 0.0 |
| 122.6 | A | 0.0 | 0.0 | 0.0 | 0.0 | 0.0 | 0.0 |
| 123.2 | A | 100.0 | 48.8 | 32.0 | 0.9 | 2.7 | 0.8 |
| 125.1 | A | 1.6 | 1.3 | 0.6 | 0.1 | 0.0 | 0.0 |
| 127.6 | A | 0.0 | 0.0 | 0.0 | 0.0 | 0.0 | 0.0 |
| 129.2 | A | 0.0 | 0.0 | 0.0 | 0.0 | 0.0 | 0.0 |
| 141.6 | A | 0.1 | 0.0 | 0.0 | 0.0 | 0.0 | 0.0 |
| 141.6 | A | 0.0 | 0.0 | 0.0 | 0.0 | 0.0 | 0.0 |
| 141.9 | A | 0.2 | 0.2 | 0.1 | 0.0 | 0.0 | 0.0 |
| 144.5 | A | 0.0 | 0.0 | 0.0 | 0.0 | 0.0 | 0.0 |
| 147.3 | A | 0.2 | 0.1 | 0.2 | 0.0 | 0.0 | 0.0 |
| 152.8 | A | 0.0 | 0.0 | 0.0 | 0.0 | 0.0 | 0.0 |
| 154.3 | A | 0.0 | 0.0 | 0.0 | 0.0 | 0.0 | 0.0 |
| 155.0 | A | 0.0 | 0.0 | 0.0 | 0.0 | 0.0 | 0.0 |
| 156.6 | A | 0.1 | 0.0 | 0.0 | 0.0 | 0.0 | 0.0 |
| 159.0 | A | 0.0 | 0.0 | 0.0 | 0.0 | 0.0 | 0.0 |
| 160.5 | A | 0.0 | 0.0 | 0.0 | 0.0 | 0.0 | 0.0 |
| 163.8 | A | 0.0 | 0.0 | 0.0 | 0.0 | 0.0 | 0.0 |
| 175.8 | A | 0.0 | 1.8 | 2.1 | 0.9 | 0.2 | 0.8 |
| 182.2 | A | 0.0 | 0.0 | 0.0 | 0.0 | 0.0 | 0.0 |
| 190.4 | A | 0.6 | 0.4 | 0.0 | 0.0 | 0.1 | 0.0 |
| 198.5 | A | 0.0 | 0.0 | 0.0 | 0.0 | 0.0 | 0.0 |
| 205.9 | A | 0.0 | 0.0 | 0.0 | 0.0 | 0.0 | 0.0 |
| 210.7 | A | 0.0 | 0.0 | 0.0 | 0.0 | 0.0 | 0.0 |
| 213.5 | A | 0.0 | 0.0 | 0.0 | 0.0 | 0.0 | 0.0 |
| 215.4 | A | 0.0 | 0.0 | 0.0 | 0.0 | 0.0 | 0.0 |
| 226.4 | A | 0.0 | 0.0 | 0.0 | 0.0 | 0.0 | 0.0 |
| 226.8 | A | 0.0 | 0.0 | 0.0 | 0.0 | 0.0 | 0.0 |
| 227.3 | A | 0.0 | 0.0 | 0.0 | 0.0 | 0.0 | 0.0 |
| 228.0 | A | 0.0 | 0.0 | 0.0 | 0.0 | 0.0 | 0.0 |
| 243.7 | A | 0.1 | 0.3 | 0.0 | 0.0 | 0.0 | 0.0 |
| 253.0 | A | 0.0 | 0.0 | 0.0 | 0.0 | 0.0 | 0.0 |
| 267.8 | A | 0.0 | 0.0 | 0.0 | 0.0 | 0.0 | 0.0 |
| 269.3 | A | 0.0 | 0.0 | 0.0 | 0.0 | 0.0 | 0.0 |
| 276.6 | A | 0.0 | 0.1 | 0.3 | 0.0 | 0.0 | 0.2 |
| 281.3 | A | 0.0 | 0.0 | 0.0 | 0.0 | 0.0 | 0.0 |
| 287.4 | A | 0.3 | 1.1 | 0.2 | 0.0 | 0.0 | 0.4 |
| 289.4 | A | 0.0 | 0.0 | 0.0 | 0.0 | 0.2 | 0.8 |
| 290.8 | A | 0.0 | 0.0 | 0.0 | 0.0 | 0.0 | 0.0 |
| 292.0 | A | 3.0 | 8.6 | 11.3 | 0.0 | 0.9 | 0.0 |
| 294.7 | A | 0.0 | 0.0 | 0.0 | 0.0 | 0.0 | 0.0 |
| 298.5 | A | 0.7 | 2.4 | 1.3 | 0.0 | 0.2 | 0.3 |
| 299.5 | A | 0.0 | 0.0 | 0.0 | 0.0 | 0.0 | 0.0 |
| 302.2 | A | 0.0 | 0.0 | 0.0 | 0.0 | 0.0 | 0.0 |
| 310.1 | A | 0.3 | 0.1 | 0.2 | 0.0 | 0.0 | 0.1 |
| 312.5 | A | 0.0 | 0.0 | 0.0 | 0.0 | 0.0 | 0.0 |
| 318.5 | A | 0.0 | 0.0 | 0.0 | 0.0 | 0.0 | 0.0 |
| 319.2 | A | 0.1 | 1.1 | 1.0 | 0.3 | 0.1 | 0.8 |
| 321.4 | A | 0.2 | 0.8 | 1.1 | 0.5 | 0.2 | 0.5 |
| 324.2 | A | 0.0 | 0.0 | 0.0 | 0.0 | 0.0 | 0.0 |
| 340.5 | A | 0.0 | 0.0 | 0.0 | 0.0 | 0.0 | 0.0 |
| 343.8 | A | 0.2 | 0.0 | 0.0 | 0.0 | 0.0 | 0.0 |
| 343.9 | A | 1.5 | 0.1 | 0.1 | 0.1 | 0.2 | 0.2 |
| 345.2 | A | 16.2 | 0.1 | 0.3 | 0.2 | 1.7 | 0.4 |
| 352.0 | A | 0.1 | 0.0 | 0.0 | 0.0 | 0.1 | 0.0 |
| 355.9 | A | 0.0 | 0.0 | 0.0 | 0.0 | 0.0 | 0.0 |
| 356.5 | A | 0.1 | 0.1 | 0.1 | 0.0 | 0.0 | 0.0 |
| 356.9 | A | 0.0 | 0.0 | 0.0 | 0.0 | 0.0 | 0.0 |
| 357.7 | A | 0.0 | 0.0 | 0.0 | 0.0 | 0.0 | 0.0 |
| 366.4 | A | 0.1 | 0.4 | 0.1 | 0.0 | 0.0 | 0.0 |
| 370.8 | A | 0.1 | 0.5 | 0.0 | 0.0 | 0.0 | 0.0 |
| 374.0 | A | 0.0 | 0.0 | 0.0 | 0.0 | 0.0 | 0.0 |
| 376.1 | A | 0.0 | 0.0 | 0.0 | 0.0 | 0.0 | 0.0 |
| 380.3 | A | 0.3 | 0.9 | 0.0 | 0.0 | 0.0 | 0.0 |
| 381.2 | A | 0.0 | 0.0 | 0.0 | 0.0 | 0.0 | 0.0 |
| 385.9 | A | 0.3 | 1.0 | 0.2 | 0.0 | 0.0 | 0.0 |
| 393.6 | A | 0.0 | 0.0 | 0.0 | 0.0 | 0.0 | 0.0 |
| 397.8 | A | 3.2 | 15.3 | 5.0 | 0.4 | 0.1 | 0.0 |
| 398.2 | A | 0.0 | 0.0 | 0.0 | 0.0 | 0.0 | 0.0 |
| 402.8 | A | 15.7 | 40.6 | 23.4 | 1.6 | 0.2 | 0.0 |
| 403.4 | A | 0.0 | 0.0 | 0.0 | 0.0 | 0.0 | 0.0 |
| 407.1 | A | 0.1 | 1.2 | 1.3 | 0.5 | 0.0 | 0.0 |
| 412.0 | A | 0.0 | 0.0 | 0.0 | 0.0 | 0.0 | 0.0 |
| 414.6 | A | 0.0 | 0.8 | 0.6 | 0.3 | 0.0 | 0.0 |
| 418.1 | A | 0.0 | 0.0 | 0.0 | 0.0 | 0.0 | 0.0 |
| 419.4 | A | 0.1 | 0.7 | 0.6 | 0.2 | 0.0 | 0.0 |
| 419.8 | A | 0.0 | 0.1 | 0.1 | 0.0 | 0.0 | 0.0 |
| 423.4 | A | 0.0 | 0.1 | 0.0 | 0.0 | 0.0 | 0.0 |
| 450.0 | A | 0.0 | 0.0 | 0.0 | 0.0 | 0.0 | 0.0 |
| 451.9 | A | 0.0 | 0.0 | 0.0 | 0.0 | 0.0 | 0.0 |
| 452.8 | A | 0.2 | 8.1 | 0.0 | 0.0 | 0.0 | 0.0 |
| 454.3 | A | 1.9 | 11.5 | 3.4 | 3.8 | 0.3 | 0.0 |
| 458.9 | A | 0.0 | 14.5 | 0.7 | 0.2 | 0.1 | 0.2 |
| 473.8 | A | 0.0 | 0.0 | 0.0 | 0.0 | 0.0 | 0.0 |
| 478.3 | A | 1.9 | 6.6 | 8.6 | 1.6 | 0.4 | 0.0 |
| 506.0 | A | 2.5 | 8.0 | 3.6 | 0.2 | 0.3 | 0.1 |
| 510.3 | A | 0.0 | 0.0 | 0.0 | 0.0 | 0.0 | 0.0 |
| 523.1 | A | 0.0 | 0.0 | 0.0 | 0.0 | 0.0 | 0.0 |
| 537.6 | A | 2.5 | 4.1 | 4.4 | 0.6 | 0.1 | 0.0 |
| 539.5 | A | 0.0 | 0.0 | 0.0 | 0.0 | 0.0 | 0.0 |
| 541.4 | A | 0.0 | 0.7 | 2.0 | 0.8 | 0.0 | 0.0 |
| 558.4 | A | 0.0 | 0.0 | 0.0 | 0.0 | 0.0 | 0.0 |
| 572.0 | A | 0.9 | 8.5 | 0.2 | 0.0 | 0.0 | 0.0 |
| 573.0 | A | 0.0 | 0.0 | 0.0 | 0.0 | 0.0 | 0.0 |
| 577.4 | A | 0.0 | 0.0 | 0.0 | 0.0 | 0.0 | 0.0 |
| 579.0 | A | 0.9 | 1.9 | 3.4 | 1.4 | 0.0 | 0.1 |
| 583.7 | A | 0.0 | 0.0 | 0.0 | 0.0 | 0.0 | 0.0 |
| 584.2 | A | 2.0 | 24.4 | 4.6 | 1.7 | 0.0 | 0.0 |

The polar modes' values are for transverse waves, and a geometry that makes a longitudinal or an oblique wave would shift them.

The Raman tensors are static ones, which hold for a laser well below the crystal's electronic transitions. On its k-mesh, r²SCAN+rVV10 gives a gap of 1.71 eV and a smallest direct gap of 1.83 eV. The r²SCAN run for the field gives a gap of 1.76 eV on its own mesh. The laser's 2.33 eV is above every gap calculated here, so the crystal is likely to absorb the light and scatter it resonantly.

These gaps are only a guide to where absorption starts, since semilocal functionals tend to make gaps too small, a k-mesh can miss the band edges, and excitons are left out. The modes' frequencies and symmetries don't depend on the laser, but the strengths are those of scattering far from resonance, and a spectrum measured with this laser may have different ones.

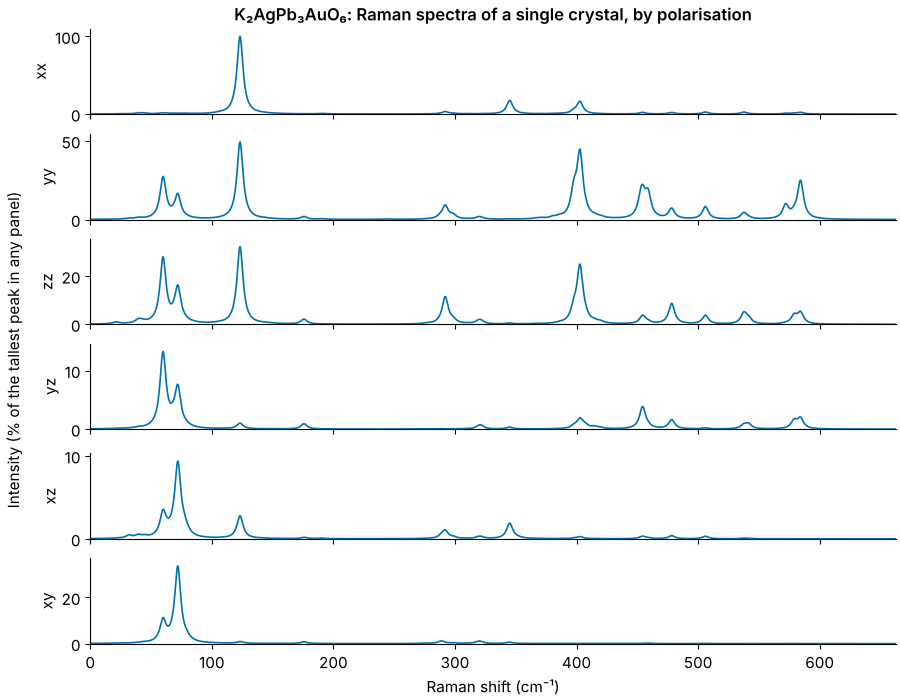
The Raman spectra of a single crystal of ordering F3-38 (P1) at 532 nm and 300 K, with resonance left out. Each panel's two letters are the Cartesian axes along which the incoming and the scattered light are polarised, and each has its own scale. Lines are drawn 6 cm⁻¹ wide.
